# Molecular dynamics: survival, melting and thermal motion: ThMn3Re2, polymorph F1 (part 1 of 2)

ThMn3Re2 is treated as an alloy, with no charges.

Classical molecular dynamics in the open learned potential PET-OMat (pet-omat-s v1.0.0), which learned PBE and PBE+U, by velocity Verlet with stochastic rescaling of the velocities and of the cell, which sample the constant-temperature, constant-pressure ensemble. It asks whether the structure survives heat, where it melts, and how its atoms move. The nuclei are classical, which overstates the heat capacity and the expansion of light or stiffly bound atoms near room temperature, and understates their motion. The potential has no explicit electrons or spins. The runs last tens of picoseconds in small boxes, so surviving them shows that nothing happens quickly, and says nothing of slow decomposition. PET-OMat has no spin–orbit coupling, and no bar covers that. The atomic mass is taken as 232 for Th, and the heat and damage of radioactive decay are left out.

Polymorph F1 has several orderings. Only F1-1 was run, and it stands for orderings that have 100% of the weight at 300 K. No run is long enough for the orderings to come to equilibrium, so each keeps the one that it began with unless atoms are seen to move.

## The box

Relaxed again in the learned potential PET-OMat, the cell has 36 atoms, with a = 4.647, b = 8.129 and c = 15.768 Å, α = 104.0°, β = 98.5° and γ = 90.0°. Its volume is 15.871 Å³ per atom, 1.1% less than in r²SCAN+rVV10. This is the smallest cell with its shortest edges, and all directions below refer to it.

| Atom | Element | x | y | z |
| --- | --- | --- | --- | --- |
| 1 | Mn | 0.3650 | 0.2153 | 0.7303 |
| 2 | Mn | 0.6350 | 0.7841 | 0.2698 |
| 3 | Mn | 0.3126 | 0.1488 | 0.1313 |
| 4 | Mn | 0.5613 | 0.8847 | 0.1230 |
| 5 | Mn | 0.0002 | 0.5001 | 1.0000 |
| 6 | Mn | 0.8200 | 0.1491 | 0.1313 |
| 7 | Mn | 0.8681 | 0.3597 | 0.7359 |
| 8 | Mn | 0.1922 | 0.3568 | 0.8735 |
| 9 | Mn | 0.9347 | 0.6117 | 0.8697 |
| 10 | Mn | 0.6826 | 0.3565 | 0.8736 |
| 11 | Mn | 0.8085 | 0.6434 | 0.1262 |
| 12 | Mn | 0.0651 | 0.3892 | 0.1304 |
| 13 | Mn | 0.4999 | 0.9995 | 0.9999 |
| 14 | Mn | 0.3189 | 0.6435 | 0.1262 |
| 15 | Mn | 0.1324 | 0.6407 | 0.2644 |
| 16 | Mn | 0.6880 | 0.8512 | 0.8686 |
| 17 | Mn | 0.4384 | 0.1162 | 0.8771 |
| 18 | Mn | 0.1813 | 0.8509 | 0.8687 |
| 19 | Re | 0.3954 | 0.5569 | 0.7908 |
| 20 | Re | 0.4851 | 0.6524 | 0.9698 |
| 21 | Re | 0.6375 | 0.0982 | 0.2753 |
| 22 | Re | 0.7213 | 0.2323 | 0.4437 |
| 23 | Re | 0.5150 | 0.3472 | 0.0302 |
| 24 | Re | 0.1029 | 0.9270 | 0.2066 |
| 25 | Re | 0.2780 | 0.7679 | 0.5563 |
| 26 | Re | 0.8964 | 0.0726 | 0.7933 |
| 27 | Re | 0.9856 | 0.1517 | 0.9708 |
| 28 | Re | 0.3622 | 0.9015 | 0.7249 |
| 29 | Re | 0.0145 | 0.8484 | 0.0292 |
| 30 | Re | 0.6043 | 0.4426 | 0.2090 |
| 31 | Th | 0.2828 | 0.3878 | 0.5677 |
| 32 | Th | 0.2039 | 0.9654 | 0.4069 |
| 33 | Th | 0.7968 | 0.0349 | 0.5932 |
| 34 | Th | 0.1601 | 0.3324 | 0.3212 |
| 35 | Th | 0.7153 | 0.6123 | 0.4324 |
| 36 | Th | 0.8387 | 0.6673 | 0.6787 |

It was repeated 2×2×1 times, which gives 144 atoms and a box 9.2 Å wide at its narrowest. The time step was 3 fs, set by the lightest atom.

## Heating until it flows

Three independent runs began at 100 K and were heated at 20 K/ps at zero pressure, with the cell free to change size and shape. The first run's table has every element. Each row is a mean over 2 ps. An element's order is the projection of its 20 strongest Bragg amplitudes on those of the crystal at rest, Re Σ F(hkl) F₀(hkl)* / Σ |F₀(hkl)|². Vibration lowers it gently, and melting takes it to 0. Its move is the mean squared shift, in Å², of its atoms' mean positions since two rows before. The order counts as lost from where its mean over the atoms stays under 0.25, which sliding layers or turning groups can bring about too. The box flows from where every element's move stays over 1.5 Å².

| T (K) | Enthalpy (meV/atom) | V (Å³/atom) | Mn order | Re order | Th order | Mean order | Mn move | Re move | Th move |
| --- | --- | --- | --- | --- | --- | --- | --- | --- | --- |
| 120 | 0.0 | 15.897 | 0.99 | 0.99 | 0.99 | 0.99 | 0.00 | 0.00 | 0.00 |
| 160 | 10.7 | 15.924 | 0.99 | 0.99 | 0.99 | 0.99 | 0.00 | 0.00 | 0.00 |
| 199 | 21.1 | 15.953 | 0.99 | 0.98 | 0.99 | 0.99 | 0.00 | 0.00 | 0.00 |
| 239 | 29.6 | 15.964 | 0.99 | 0.98 | 0.98 | 0.98 | 0.00 | 0.00 | 0.00 |
| 279 | 39.6 | 15.961 | 0.98 | 0.98 | 0.98 | 0.98 | 0.00 | 0.00 | 0.00 |
| 319 | 54.1 | 15.994 | 0.98 | 0.97 | 0.97 | 0.98 | 0.00 | 0.00 | 0.00 |
| 358 | 63.2 | 16.022 | 0.97 | 0.97 | 0.97 | 0.97 | 0.00 | 0.00 | 0.00 |
| 398 | 73.6 | 16.100 | 0.97 | 0.97 | 0.97 | 0.97 | 0.00 | 0.00 | 0.00 |
| 438 | 85.9 | 16.064 | 0.97 | 0.97 | 0.97 | 0.97 | 0.00 | 0.00 | 0.00 |
| 478 | 90.2 | 16.086 | 0.96 | 0.97 | 0.97 | 0.97 | 0.00 | 0.00 | 0.00 |
| 518 | 107.1 | 16.131 | 0.96 | 0.97 | 0.97 | 0.96 | 0.00 | 0.00 | 0.00 |
| 557 | 118.4 | 16.163 | 0.96 | 0.97 | 0.96 | 0.96 | 0.00 | 0.00 | 0.00 |
| 597 | 123.5 | 16.132 | 0.96 | 0.96 | 0.95 | 0.96 | 0.00 | 0.00 | 0.00 |
| 637 | 139.0 | 16.179 | 0.95 | 0.95 | 0.94 | 0.95 | 0.00 | 0.00 | 0.00 |
| 677 | 152.0 | 16.200 | 0.95 | 0.95 | 0.95 | 0.95 | 0.00 | 0.00 | 0.00 |
| 716 | 154.9 | 16.209 | 0.95 | 0.95 | 0.95 | 0.95 | 0.00 | 0.00 | 0.01 |
| 756 | 170.5 | 16.221 | 0.95 | 0.95 | 0.96 | 0.95 | 0.00 | 0.00 | 0.00 |
| 796 | 182.8 | 16.203 | 0.95 | 0.96 | 0.95 | 0.95 | 0.00 | 0.00 | 0.01 |
| 836 | 193.7 | 16.224 | 0.94 | 0.94 | 0.94 | 0.94 | 0.00 | 0.00 | 0.00 |
| 876 | 193.2 | 16.284 | 0.94 | 0.94 | 0.94 | 0.94 | 0.00 | 0.00 | 0.00 |
| 915 | 202.0 | 16.221 | 0.94 | 0.95 | 0.94 | 0.94 | 0.00 | 0.01 | 0.01 |
| 955 | 218.4 | 16.291 | 0.94 | 0.94 | 0.93 | 0.94 | 0.00 | 0.00 | 0.00 |
| 995 | 233.1 | 16.319 | 0.93 | 0.93 | 0.92 | 0.93 | 0.00 | 0.01 | 0.01 |
| 1035 | 241.5 | 16.343 | 0.93 | 0.93 | 0.93 | 0.93 | 0.00 | 0.00 | 0.00 |
| 1074 | 252.7 | 16.361 | 0.92 | 0.91 | 0.91 | 0.92 | 0.00 | 0.00 | 0.01 |
| 1114 | 279.8 | 16.399 | 0.92 | 0.91 | 0.91 | 0.91 | 0.00 | 0.00 | 0.00 |
| 1154 | 276.5 | 16.425 | 0.91 | 0.91 | 0.92 | 0.91 | 0.00 | 0.00 | 0.00 |
| 1194 | 279.1 | 16.348 | 0.92 | 0.93 | 0.93 | 0.92 | 0.00 | 0.00 | 0.01 |
| 1234 | 295.7 | 16.407 | 0.91 | 0.92 | 0.90 | 0.91 | 0.00 | 0.00 | 0.00 |
| 1273 | 306.7 | 16.480 | 0.91 | 0.91 | 0.89 | 0.91 | 0.00 | 0.00 | 0.00 |
| 1313 | 332.8 | 16.414 | 0.89 | 0.91 | 0.90 | 0.90 | 0.00 | 0.01 | 0.01 |
| 1353 | 340.4 | 16.523 | 0.89 | 0.91 | 0.91 | 0.90 | 0.00 | 0.01 | 0.01 |
| 1393 | 349.5 | 16.523 | 0.89 | 0.91 | 0.91 | 0.90 | 0.00 | 0.00 | 0.00 |
| 1433 | 337.5 | 16.498 | 0.90 | 0.91 | 0.91 | 0.91 | 0.00 | 0.01 | 0.01 |
| 1472 | 352.7 | 16.538 | 0.90 | 0.91 | 0.89 | 0.90 | 0.00 | 0.01 | 0.01 |
| 1512 | 364.1 | 16.559 | 0.89 | 0.89 | 0.90 | 0.89 | 0.00 | 0.00 | 0.01 |
| 1552 | 380.7 | 16.487 | 0.89 | 0.90 | 0.90 | 0.89 | 0.00 | 0.01 | 0.00 |
| 1592 | 405.5 | 16.570 | 0.87 | 0.88 | 0.89 | 0.88 | 0.00 | 0.00 | 0.01 |
| 1631 | 398.0 | 16.609 | 0.87 | 0.87 | 0.88 | 0.87 | 0.01 | 0.01 | 0.01 |
| 1671 | 413.8 | 16.571 | 0.87 | 0.88 | 0.87 | 0.87 | 0.00 | 0.01 | 0.01 |
| 1711 | 415.9 | 16.687 | 0.87 | 0.87 | 0.88 | 0.87 | 0.00 | 0.01 | 0.01 |
| 1751 | 456.7 | 16.675 | 0.85 | 0.85 | 0.86 | 0.85 | 0.01 | 0.01 | 0.02 |
| 1791 | 466.6 | 16.755 | 0.82 | 0.85 | 0.85 | 0.84 | 0.10 | 0.01 | 0.02 |
| 1830 | 465.2 | 16.649 | 0.84 | 0.87 | 0.84 | 0.85 | 0.14 | 0.01 | 0.02 |
| 1870 | 480.5 | 16.733 | 0.83 | 0.87 | 0.87 | 0.85 | 0.07 | 0.01 | 0.03 |
| 1910 | 497.5 | 16.782 | 0.83 | 0.87 | 0.86 | 0.85 | 0.17 | 0.01 | 0.04 |
| 1950 | 520.8 | 16.772 | 0.83 | 0.85 | 0.83 | 0.84 | 0.03 | 0.01 | 0.02 |
| 1989 | 511.1 | 16.883 | 0.81 | 0.87 | 0.85 | 0.84 | 0.02 | 0.01 | 0.02 |
| 2029 | 531.8 | 16.775 | 0.83 | 0.86 | 0.84 | 0.84 | 0.29 | 0.02 | 0.05 |
| 2069 | 542.3 | 16.719 | 0.85 | 0.86 | 0.83 | 0.85 | 0.18 | 0.02 | 0.03 |
| 2109 | 532.5 | 16.783 | 0.84 | 0.86 | 0.85 | 0.85 | 0.00 | 0.01 | 0.01 |
| 2149 | 561.0 | 16.974 | 0.82 | 0.84 | 0.83 | 0.83 | 0.01 | 0.03 | 0.03 |
| 2188 | 618.2 | 17.073 | 0.80 | 0.82 | 0.83 | 0.81 | 0.01 | 0.02 | 0.02 |
| 2228 | 617.4 | 17.031 | 0.79 | 0.82 | 0.83 | 0.81 | 0.01 | 0.02 | 0.02 |
| 2268 | 629.6 | 17.110 | 0.79 | 0.82 | 0.83 | 0.80 | 0.01 | 0.01 | 0.02 |
| 2308 | 653.0 | 17.152 | 0.79 | 0.80 | 0.79 | 0.80 | 0.01 | 0.01 | 0.03 |
| 2347 | 609.5 | 16.935 | 0.80 | 0.82 | 0.82 | 0.81 | 0.01 | 0.01 | 0.02 |
| 2387 | 665.2 | 17.179 | 0.77 | 0.81 | 0.78 | 0.79 | 0.01 | 0.02 | 0.05 |
| 2427 | 656.6 | 17.014 | 0.79 | 0.80 | 0.81 | 0.80 | 0.01 | 0.02 | 0.01 |
| 2467 | 675.8 | 17.121 | 0.77 | 0.82 | 0.80 | 0.79 | 0.02 | 0.04 | 0.04 |
| 2507 | 704.2 | 17.191 | 0.73 | 0.80 | 0.83 | 0.77 | 0.02 | 0.03 | 0.02 |
| 2546 | 723.7 | 17.261 | 0.73 | 0.77 | 0.78 | 0.75 | 0.02 | 0.03 | 0.03 |
| 2586 | 713.4 | 17.167 | 0.72 | 0.76 | 0.77 | 0.74 | 0.03 | 0.06 | 0.05 |
| 2626 | 711.2 | 17.192 | 0.76 | 0.77 | 0.78 | 0.77 | 0.03 | 0.03 | 0.03 |
| 2666 | 714.1 | 17.092 | 0.75 | 0.80 | 0.81 | 0.78 | 0.03 | 0.06 | 0.05 |
| 2705 | 775.9 | 17.233 | 0.68 | 0.77 | 0.75 | 0.72 | 0.15 | 0.04 | 0.06 |
| 2745 | 790.2 | 17.379 | 0.70 | 0.74 | 0.72 | 0.72 | 0.85 | 0.19 | 0.14 |
| 2785 | 898.5 | 17.692 | 0.54 | 0.61 | 0.47 | 0.55 | 1.27 | 0.77 | 0.61 |
| 2825 | 1001.2 | 17.995 | 0.14 | 0.17 | 0.24 | 0.17 | 2.78 | 3.27 | 2.80 |
| 2865 | 1059.0 | 18.432 | 0.03 | 0.03 | 0.11 | 0.04 | 7.40 | 7.26 | 6.07 |
| 2904 | 1081.5 | 18.426 | 0.02 | 0.00 | 0.09 | 0.02 | 11.89 | 9.36 | 4.59 |
| 2944 | 1047.8 | 18.190 | 0.03 | 0.01 | 0.07 | 0.03 | 13.76 | 10.97 | 7.54 |
| 2984 | 1066.0 | 18.240 | 0.02 | 0.00 | 0.06 | 0.02 | 12.40 | 8.43 | 7.02 |

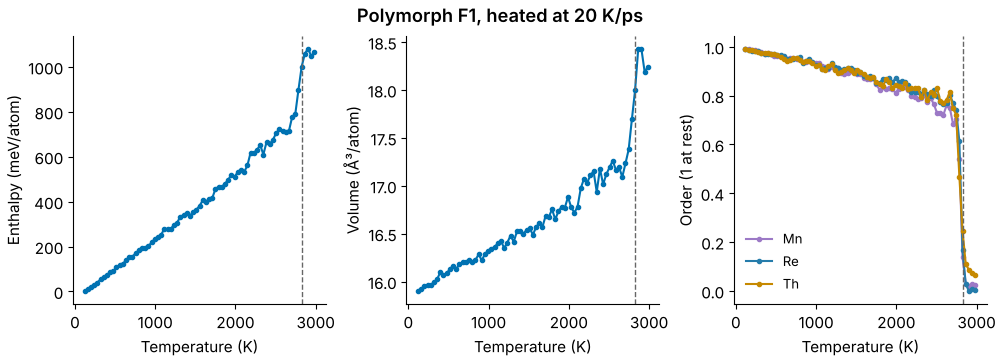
The enthalpy (from the first point), volume and each element's order as polymorph F1 is heated at 20 K/ps in the learned potential PET-OMat. The dashed line, at 2825 K, is where the order's mean over the atoms falls under 0.25 for good.

Heated at 20 K/ps, the crystal lost its order at about 2825 K and flowed from there. A perfect crystal with no surface superheats at this rate, so it would melt below where it flowed.

Another run, with the order's mean over the atoms, and the least move among the elements:

| T (K) | Enthalpy (meV/atom) | V (Å³/atom) | Mean order | Move |
| --- | --- | --- | --- | --- |
| 120 | 0.0 | 15.893 | 0.99 | 0.00 |
| 160 | 10.9 | 15.953 | 0.99 | 0.00 |
| 199 | 23.4 | 15.929 | 0.99 | 0.00 |
| 239 | 34.1 | 15.977 | 0.98 | 0.00 |
| 279 | 42.5 | 15.969 | 0.98 | 0.00 |
| 319 | 53.9 | 15.984 | 0.98 | 0.00 |
| 358 | 62.8 | 15.982 | 0.98 | 0.00 |
| 398 | 71.5 | 16.042 | 0.97 | 0.00 |
| 438 | 82.0 | 16.006 | 0.97 | 0.00 |
| 478 | 91.8 | 16.071 | 0.97 | 0.00 |
| 518 | 102.1 | 16.129 | 0.96 | 0.00 |
| 557 | 112.3 | 16.107 | 0.96 | 0.00 |
| 597 | 125.7 | 16.168 | 0.96 | 0.00 |
| 637 | 145.3 | 16.206 | 0.95 | 0.00 |
| 677 | 148.0 | 16.199 | 0.95 | 0.00 |
| 716 | 156.0 | 16.206 | 0.95 | 0.00 |
| 756 | 174.1 | 16.215 | 0.95 | 0.00 |
| 796 | 180.5 | 16.183 | 0.95 | 0.00 |
| 836 | 175.4 | 16.158 | 0.95 | 0.00 |
| 876 | 200.5 | 16.228 | 0.94 | 0.00 |
| 915 | 211.7 | 16.289 | 0.93 | 0.00 |
| 955 | 221.3 | 16.266 | 0.93 | 0.00 |
| 995 | 240.4 | 16.410 | 0.93 | 0.00 |
| 1035 | 241.1 | 16.396 | 0.93 | 0.00 |
| 1074 | 254.3 | 16.372 | 0.92 | 0.00 |
| 1114 | 266.9 | 16.403 | 0.92 | 0.00 |
| 1154 | 280.0 | 16.372 | 0.92 | 0.00 |
| 1194 | 289.4 | 16.394 | 0.91 | 0.00 |
| 1234 | 305.3 | 16.411 | 0.91 | 0.00 |
| 1273 | 304.2 | 16.420 | 0.90 | 0.00 |
| 1313 | 324.7 | 16.456 | 0.91 | 0.00 |
| 1353 | 341.1 | 16.603 | 0.90 | 0.01 |
| 1393 | 340.4 | 16.534 | 0.90 | 0.00 |
| 1433 | 334.0 | 16.489 | 0.90 | 0.00 |
| 1472 | 354.9 | 16.540 | 0.89 | 0.00 |
| 1512 | 375.9 | 16.508 | 0.89 | 0.00 |
| 1552 | 381.8 | 16.523 | 0.89 | 0.00 |
| 1592 | 401.9 | 16.606 | 0.89 | 0.00 |
| 1631 | 389.2 | 16.597 | 0.89 | 0.00 |
| 1671 | 404.4 | 16.600 | 0.88 | 0.00 |
| 1711 | 422.1 | 16.709 | 0.88 | 0.00 |
| 1751 | 454.2 | 16.699 | 0.87 | 0.00 |
| 1791 | 435.3 | 16.676 | 0.86 | 0.00 |
| 1830 | 475.4 | 16.668 | 0.86 | 0.00 |
| 1870 | 486.8 | 16.691 | 0.86 | 0.00 |
| 1910 | 486.8 | 16.761 | 0.86 | 0.00 |
| 1950 | 516.7 | 16.806 | 0.85 | 0.00 |
| 1989 | 490.3 | 16.817 | 0.85 | 0.00 |
| 2029 | 517.8 | 16.782 | 0.85 | 0.00 |
| 2069 | 522.6 | 16.871 | 0.84 | 0.00 |
| 2109 | 516.9 | 16.883 | 0.83 | 0.00 |
| 2149 | 570.6 | 16.936 | 0.82 | 0.00 |
| 2188 | 591.8 | 17.009 | 0.81 | 0.00 |
| 2228 | 625.3 | 16.971 | 0.81 | 0.01 |
| 2268 | 630.1 | 16.991 | 0.81 | 0.02 |
| 2308 | 635.6 | 17.098 | 0.80 | 0.04 |
| 2347 | 637.5 | 17.023 | 0.79 | 0.03 |
| 2387 | 664.9 | 17.024 | 0.77 | 0.03 |
| 2427 | 735.9 | 17.343 | 0.71 | 0.04 |
| 2467 | 707.4 | 17.065 | 0.74 | 0.06 |
| 2507 | 754.1 | 17.348 | 0.70 | 0.08 |
| 2546 | 742.9 | 17.284 | 0.71 | 0.33 |
| 2586 | 780.9 | 17.485 | 0.66 | 0.51 |
| 2626 | 768.5 | 17.419 | 0.62 | 0.58 |
| 2666 | 815.5 | 17.526 | 0.50 | 1.10 |
| 2705 | 842.2 | 17.729 | 0.34 | 1.87 |
| 2745 | 982.4 | 18.069 | 0.08 | 2.57 |
| 2785 | 974.7 | 17.850 | 0.02 | 4.62 |
| 2825 | 1032.1 | 18.116 | 0.01 | 5.84 |
| 2865 | 1034.8 | 17.984 | 0.01 | 7.11 |
| 2904 | 1028.8 | 18.114 | 0.03 | 6.47 |

Another run, with the order's mean over the atoms, and the least move among the elements:

| T (K) | Enthalpy (meV/atom) | V (Å³/atom) | Mean order | Move |
| --- | --- | --- | --- | --- |
| 120 | 0.0 | 15.921 | 0.99 | 0.00 |
| 160 | 8.5 | 15.940 | 0.99 | 0.00 |
| 199 | 20.3 | 15.935 | 0.99 | 0.00 |
| 239 | 30.1 | 15.959 | 0.98 | 0.00 |
| 279 | 36.8 | 15.994 | 0.98 | 0.00 |
| 319 | 51.8 | 16.007 | 0.98 | 0.00 |
| 358 | 62.4 | 16.025 | 0.98 | 0.00 |
| 398 | 72.1 | 16.044 | 0.97 | 0.00 |
| 438 | 82.8 | 16.065 | 0.97 | 0.00 |
| 478 | 85.5 | 16.025 | 0.97 | 0.00 |
| 518 | 105.9 | 16.095 | 0.96 | 0.00 |
| 557 | 109.6 | 16.131 | 0.96 | 0.00 |
| 597 | 120.9 | 16.108 | 0.96 | 0.00 |
| 637 | 132.2 | 16.093 | 0.96 | 0.00 |
| 677 | 137.6 | 16.142 | 0.95 | 0.00 |
| 716 | 152.9 | 16.186 | 0.95 | 0.00 |
| 756 | 173.3 | 16.259 | 0.94 | 0.00 |
| 796 | 182.5 | 16.224 | 0.94 | 0.00 |
| 836 | 185.0 | 16.236 | 0.94 | 0.00 |
| 876 | 204.2 | 16.315 | 0.94 | 0.00 |
| 915 | 204.2 | 16.329 | 0.93 | 0.00 |
| 955 | 223.6 | 16.350 | 0.93 | 0.00 |
| 995 | 224.1 | 16.352 | 0.92 | 0.00 |
| 1035 | 240.2 | 16.333 | 0.92 | 0.00 |
| 1074 | 255.8 | 16.384 | 0.93 | 0.01 |
| 1114 | 268.7 | 16.399 | 0.92 | 0.00 |
| 1154 | 261.7 | 16.385 | 0.92 | 0.00 |
| 1194 | 276.5 | 16.346 | 0.92 | 0.00 |
| 1234 | 293.1 | 16.391 | 0.91 | 0.00 |
| 1273 | 305.1 | 16.506 | 0.91 | 0.00 |
| 1313 | 317.9 | 16.471 | 0.90 | 0.00 |
| 1353 | 317.8 | 16.417 | 0.90 | 0.00 |
| 1393 | 331.9 | 16.532 | 0.90 | 0.00 |
| 1433 | 348.1 | 16.570 | 0.90 | 0.00 |
| 1472 | 355.0 | 16.446 | 0.90 | 0.00 |
| 1512 | 384.5 | 16.588 | 0.88 | 0.00 |
| 1552 | 391.2 | 16.585 | 0.89 | 0.00 |
| 1592 | 390.1 | 16.566 | 0.89 | 0.00 |
| 1631 | 403.2 | 16.527 | 0.89 | 0.00 |
| 1671 | 421.5 | 16.608 | 0.88 | 0.00 |
| 1711 | 457.7 | 16.729 | 0.88 | 0.00 |
| 1751 | 431.3 | 16.679 | 0.87 | 0.00 |
| 1791 | 439.1 | 16.618 | 0.88 | 0.00 |
| 1830 | 455.9 | 16.730 | 0.87 | 0.00 |
| 1870 | 482.2 | 16.682 | 0.85 | 0.00 |
| 1910 | 497.8 | 16.670 | 0.86 | 0.00 |
| 1950 | 498.4 | 16.837 | 0.86 | 0.00 |
| 1989 | 484.3 | 16.706 | 0.86 | 0.00 |
| 2029 | 520.9 | 16.821 | 0.84 | 0.00 |
| 2069 | 562.2 | 16.927 | 0.84 | 0.01 |
| 2109 | 524.0 | 16.755 | 0.83 | 0.00 |
| 2149 | 541.7 | 16.764 | 0.83 | 0.01 |
| 2188 | 586.7 | 16.925 | 0.82 | 0.01 |
| 2228 | 619.7 | 17.023 | 0.81 | 0.01 |
| 2268 | 621.9 | 16.819 | 0.80 | 0.00 |
| 2308 | 613.0 | 16.962 | 0.80 | 0.01 |
| 2347 | 659.3 | 17.061 | 0.80 | 0.01 |
| 2387 | 653.2 | 17.180 | 0.79 | 0.04 |
| 2427 | 640.7 | 16.976 | 0.79 | 0.02 |
| 2467 | 647.3 | 17.090 | 0.79 | 0.08 |
| 2507 | 701.2 | 17.086 | 0.78 | 0.02 |
| 2546 | 694.6 | 17.175 | 0.76 | 0.02 |
| 2586 | 695.5 | 17.171 | 0.78 | 0.01 |
| 2626 | 729.1 | 17.204 | 0.76 | 0.01 |
| 2666 | 763.1 | 17.270 | 0.74 | 0.01 |
| 2705 | 773.6 | 17.407 | 0.72 | 0.02 |
| 2745 | 780.9 | 17.336 | 0.71 | 0.03 |
| 2785 | 839.6 | 17.519 | 0.60 | 0.19 |
| 2825 | 949.8 | 17.850 | 0.31 | 1.54 |
| 2865 | 1036.5 | 18.177 | 0.04 | 4.86 |
| 2904 | 1058.6 | 18.174 | 0.04 | 9.64 |
| 2944 | 1088.4 | 18.232 | 0.03 | 8.54 |
| 2984 | 1065.3 | 18.183 | 0.02 | 7.72 |
| 3024 | 1088.0 | 18.314 | 0.00 | 7.34 |

Read in the same way, the runs give:

| Run | Order lost (K) | Flows (K) |
| --- | --- | --- |
| 1 | 2825 | 2825 |
| 2 | 2745 | 2705 |
| 3 | 2865 | 2825 |

Over 3 independent heating runs the order was lost at 2812 ± 35 K. That error is the runs' scatter, and leaves out the potential's own. It is the standard error of the mean, or half the step between rows if that is larger.

## The crystal beside its own melt

A second copy of the box was melted, and cooled to 1990 K. That melt and the crystal were each followed there for 4 ps at zero pressure. The enthalpy is from the crystal at rest. Errors are from five blocks, and are doubled, since blocks so short are correlated.

|  | Enthalpy (meV/atom) | V (Å³/atom) |
| --- | --- | --- |
| Crystal | 540.2 ± 11.3 | 16.827 ± 0.047 |
| Melt | 804.9 ± 32.9 | 17.622 ± 0.103 |

So the heat of melting at that temperature is 804.9 − 540.2 = 265 ± 35 meV per atom, and the volume changes by 17.622/16.827 − 1 = 5%. A melt that is thick at that temperature may not have had time to settle, which those errors leave out.

A surface takes away the barrier to melting, so such a melt was stacked on a slab of the crystal 30.8 Å thick, cut across the c axis where that leaves the least dipole. That gave 432 atoms, 47.7 Å long, with two interfaces of 158 Å². Copies settled for 2 ps at each temperature and then ran for 20 ps at zero pressure. Melting takes up heat and freezing gives it out, so the enthalpy shows which side grows. The table has it in meV per atom, from the mean of each run's first three values.

| Time (ps) | 1580 K | 1780 K | 1980 K | 2180 K | 2370 K | 2570 K |
| --- | --- | --- | --- | --- | --- | --- |
| 0.5 | 12.0 | 11.2 | -17.7 | -3.1 | 5.7 | 2.5 |
| 1.5 | -5.1 | 2.4 | 7.7 | -0.2 | 9.4 | 0.4 |
| 2.5 | -6.9 | -13.6 | 10.0 | 3.3 | -15.1 | -2.8 |
| 3.5 | -0.2 | 4.2 | 1.1 | 4.3 | 14.9 | 6.5 |
| 4.5 | 7.2 | -1.4 | 5.3 | 22.1 | 8.2 | -23.0 |
| 5.5 | 12.6 | 5.5 | 7.4 | 31.8 | 2.0 | 10.6 |
| 6.5 | -2.6 | 4.7 | 22.5 | 22.5 | 35.4 | 9.5 |
| 7.5 | -8.5 | 6.6 | 16.7 | -1.8 | 27.3 | 14.4 |
| 8.5 | -4.2 | -12.1 | 10.4 | 8.2 | 23.5 | -2.5 |
| 9.5 | 4.1 | -7.4 | 20.9 | -5.9 | 27.9 | -5.1 |
| 10.5 | 9.7 | -3.9 | 3.8 | -1.3 | 38.6 | -12.0 |
| 11.5 | -3.4 | -17.3 | 13.3 | 4.9 | 13.7 | -11.7 |
| 12.5 | -1.9 | -8.4 | 21.4 | 16.7 | 22.5 | -16.6 |
| 13.5 | -5.7 | -12.7 | 22.6 | 15.8 | 37.7 | -0.4 |
| 14.5 | -3.2 | -16.8 | 20.7 | 19.5 | 58.0 | 1.7 |
| 15.5 | 9.3 | -9.0 | 3.1 | 23.7 | 61.7 | 45.3 |
| 16.5 | 5.4 | -9.0 | 13.5 | 51.0 | 58.9 | 43.3 |
| 17.5 | -4.3 | -20.8 | 21.8 | 24.4 | 45.8 | 65.3 |
| 18.5 | -11.4 | -16.2 | 22.9 | 29.6 | 40.0 | 56.8 |
| 19.5 | -6.2 | -19.6 | -13.8 | 28.3 | 53.7 | 73.1 |

The mean of the last three values, over the heat of melting of 265 meV per atom, is the run's rise, which is about the share of the box that melted between those times. It misses what melted sooner, so it can be small in a hot run whose slab has gone. Its error is from the scatter between successive values, taken 1.6 times since they are correlated. The table also gives the share of each element's atoms in the slab that ended within 1.5 Å of where they began, and the share of the melt's atoms within 0.7 Å of the crystal's lattice, carried on beyond its faces, at the start and at the end. A run melts if its rise is over 6% and over twice its error. If instead no element kept 30% of its places, its slab counts as gone, by melting while it settled, provided that a colder run melted. Otherwise it has only left its places, as sliding would do too. It grows if half the melt ends on the lattice, or if the enthalpy fell by 6% and the share on the lattice rose by 10 points, since a cold melt also gives out heat by relaxing.

| T (K) | Rise (%) | Mn kept (%) | Re kept (%) | Th kept (%) | Melt on the lattice (%) | Verdict |
| --- | --- | --- | --- | --- | --- | --- |
| 1580 | -3 ± 3 | 100 | 99 | 98 | 1 to 6 | steady |
| 1780 | -7 ± 3 | 100 | 96 | 100 | 3 to 2 | steady |
| 1980 | 4 ± 5 | 100 | 94 | 94 | 6 to 3 | steady |
| 2180 | 10 ± 4 | 99 | 92 | 92 | 3 to 7 | melts |
| 2370 | 18 ± 5 | 63 | 80 | 58 | 3 to 3 | melts |
| 2570 | 25 ± 6 | 44 | 47 | 40 | 1 to 8 | melts |

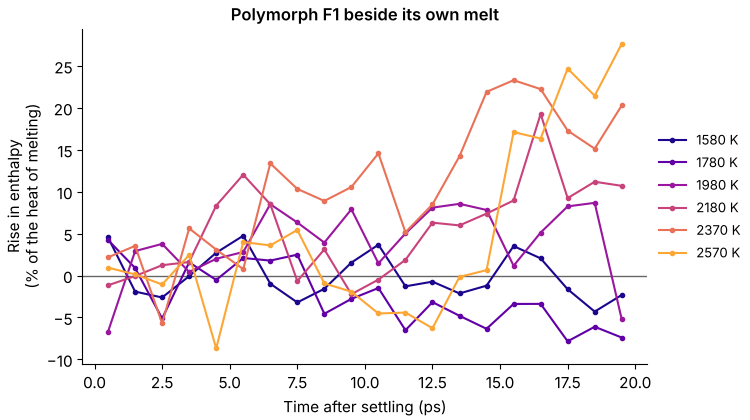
The enthalpy of a box of polymorph F1 and its melt against time, at 6 temperatures, from each run's start and as a share of the heat of melting. A rising line is melting, and a falling one is growth or a relaxing melt. A level line is a slab that neither melts nor grows, or one that has already gone.

Beside its own melt it melted from 2180 K, and at 1980 K did not clearly melt in 20 ps. It was never seen to grow, so the melting point may be well below 2180 K, and below runs in which the slab stood. A complex crystal grows far more slowly than it melts, and a slab this thin can melt a little below the bulk. This is melting to a liquid of the same composition, and a real sample may first split into other compounds, which takes longer than any of these runs.

## Runs at fixed temperatures

Independent runs began from the crystal at rest. Each settled for 5 ps and was measured for 10 ps at zero pressure, and then ran for 10 ps in its mean cell with a weak thermostat, so that the vibrations are undisturbed. The temperatures were chosen from the runs above. The enthalpy is measured from the crystal at rest, and errors are from five blocks, taken 1.5 times since blocks so short are correlated.

| T set (K) | T found (K) | Enthalpy (meV/atom) | V (Å³/atom) | a (Å) | b (Å) | c (Å) | α (°) | β (°) | γ (°) |
| --- | --- | --- | --- | --- | --- | --- | --- | --- | --- |
| 300 | 299 | 78.3 ± 2.9 | 16.018 ± 0.018 | 4.653 ± 0.009 | 8.160 ± 0.013 | 15.811 ± 0.019 | 103.40 ± 0.17 | 98.85 ± 0.21 | 90.02 ± 0.07 |
| 725 | 712 | 188.0 ± 3.6 | 16.191 ± 0.018 | 4.673 ± 0.007 | 8.226 ± 0.005 | 15.724 ± 0.042 | 102.88 ± 0.15 | 98.05 ± 0.19 | 90.16 ± 0.10 |
| 1150 | 1138 | 303.0 ± 4.1 | 16.370 ± 0.026 | 4.684 ± 0.009 | 8.283 ± 0.025 | 15.808 ± 0.048 | 103.65 ± 0.33 | 98.25 ± 0.32 | 90.13 ± 0.27 |
| 1575 | 1613 | 434.6 ± 6.3 | 16.605 ± 0.053 | 4.717 ± 0.007 | 8.301 ± 0.026 | 15.863 ± 0.079 | 102.90 ± 0.36 | 98.77 ± 0.14 | 89.97 ± 0.19 |
| 2000 | 2027 | 560.2 ± 11.1 | 16.886 ± 0.021 | 4.738 ± 0.019 | 8.326 ± 0.036 | 16.008 ± 0.037 | 103.20 ± 0.60 | 98.09 ± 0.69 | 90.20 ± 0.36 |

A run that is still changing shows a drift. These are successive tenths of each measured stretch, as the enthalpy in meV per atom and V in Å³ per atom.

| Tenth | 300 K | 725 K | 1150 K | 1575 K | 2000 K |
| --- | --- | --- | --- | --- | --- |
| 1 | 79.7, 16.019 | 182.3, 16.223 | 294.9, 16.350 | 456.5, 16.543 | 553.3, 16.926 |
| 2 | 79.0, 16.000 | 176.6, 16.168 | 312.4, 16.330 | 438.3, 16.551 | 530.7, 16.845 |
| 3 | 81.1, 16.037 | 181.1, 16.104 | 312.0, 16.401 | 433.6, 16.611 | 525.9, 16.790 |
| 4 | 76.2, 15.995 | 192.8, 16.201 | 296.1, 16.388 | 432.4, 16.625 | 573.2, 16.929 |
| 5 | 71.5, 15.993 | 189.3, 16.187 | 302.4, 16.304 | 442.9, 16.775 | 576.5, 16.884 |
| 6 | 70.1, 15.965 | 189.3, 16.205 | 307.5, 16.373 | 439.6, 16.552 | 587.5, 16.850 |
| 7 | 78.1, 16.003 | 192.5, 16.229 | 306.9, 16.331 | 420.7, 16.637 | 576.4, 16.998 |
| 8 | 83.8, 16.061 | 192.7, 16.223 | 312.4, 16.361 | 426.4, 16.742 | 579.2, 16.955 |
| 9 | 81.2, 16.057 | 201.2, 16.219 | 297.3, 16.442 | 426.1, 16.553 | 539.8, 16.744 |
| 10 | 80.9, 16.037 | 184.4, 16.155 | 292.2, 16.387 | 426.7, 16.485 | 547.2, 16.943 |

Straight lines were put through the runs at 300, 725, 1150, 1575 and 2000 K. They take the two coldest runs, and further ones for as long as the framework stands, no element diffuses and the relaxed frame stays within 3 meV per atom of the coldest's (below). A line's slope is Σ (T − T̄) y / Σ (T − T̄)², where T is the temperature found and Σ (T − T̄)² = 1899383 K². With y = ln V, the volume's expansion is 57.066/1899383 = 30 ± 2 × 10⁻⁶/K. The same for a, b and c gives 10 ± 2, 11 ± 2 and 8 ± 3 × 10⁻⁶/K. With y the enthalpy in meV, the heat capacity is 527656/1899383 = 0.2778 meV/K per atom, or 3.22 ± 0.06 k. The errors are from the blocks' errors, or from the points' scatter about the line where that is larger. These are means over that range with classical nuclei, and a classical harmonic crystal has exactly 3 k.

## Whether it survives

The last frame of each run was relaxed at 0 K, cell and all. A crystal that only vibrated returns to its starting energy, one that gathered defects ends above it, and an end below it is a lower structure or distortion that this box can hold. The framework counts as standing if the order's mean over the atoms is over 0.2 and some element's is over 0.3.

| T (K) | Mn order | Re order | Th order | Mean order | Relaxed energy (meV/atom) | Relaxed V (Å³/atom) | Atoms off their sites |
| --- | --- | --- | --- | --- | --- | --- | --- |
| 300 | 0.98 | 0.98 | 0.98 | 0.98 | 0.0 | 15.872 | 0 |
| 725 | 0.95 | 0.94 | 0.94 | 0.94 | 0.0 | 15.873 | 0 |
| 1150 | 0.91 | 0.92 | 0.92 | 0.92 | 0.0 | 15.871 | 0 |
| 1575 | 0.88 | 0.89 | 0.88 | 0.88 | 0.0 | 15.871 | 0 |
| 2000 | 0.85 | 0.85 | 0.83 | 0.84 | 0.0 | 15.872 | 0 |
